# Molecular dynamics: survival, melting and thermal motion: LuGa2W3, polymorph S1 (part 1 of 2)

LuGa2W3 is treated as an alloy, with no charges.

Classical molecular dynamics in a learned interatomic potential, by velocity Verlet with stochastic rescaling of the velocities and of the cell, which sample the constant-temperature, constant-pressure ensemble. It asks whether the structure survives heat, where it melts, and how its atoms move. The nuclei are classical, which overstates the heat capacity and the expansion of light or stiffly bound atoms near room temperature, and understates their motion. The potential has no explicit electrons. The runs last tens of picoseconds in small boxes, so surviving them shows that nothing happens quickly, and says nothing of slow decomposition.

## The box

Relaxed again in the learned potential, the cell has 24 atoms, with a = 4.418, b = 6.571 and c = 14.358 Å, α = 96.6°, β = 90.0° and γ = 90.0°. Its volume is 17.255 Å³ per atom, 1.0% more than in r²SCAN+rVV10. This is the smallest cell with its shortest edges, and all directions below refer to it.

| Atom | Element | x | y | z |
| --- | --- | --- | --- | --- |
| 1 | Ga | 0.7500 | 0.0561 | 0.7131 |
| 2 | Ga | 0.2500 | 0.0308 | 0.4618 |
| 3 | Ga | 0.2500 | 0.9439 | 0.2869 |
| 4 | Ga | 0.7500 | 0.9692 | 0.5382 |
| 5 | Ga | 0.7500 | 0.5504 | 0.7131 |
| 6 | Ga | 0.2500 | 0.4501 | 0.4618 |
| 7 | Ga | 0.2500 | 0.4496 | 0.2869 |
| 8 | Ga | 0.7500 | 0.5499 | 0.5382 |
| 9 | Lu | 0.2500 | 0.2870 | 0.6478 |
| 10 | Lu | 0.7500 | 0.2129 | 0.3517 |
| 11 | Lu | 0.2500 | 0.7871 | 0.6483 |
| 12 | Lu | 0.7500 | 0.7130 | 0.3522 |
| 13 | W | 0.7500 | 0.1253 | 0.0017 |
| 14 | W | 0.7500 | 0.8377 | 0.8509 |
| 15 | W | 0.2500 | 0.1623 | 0.1491 |
| 16 | W | 0.2500 | 0.8747 | 0.9983 |
| 17 | W | 0.2500 | 0.0848 | 0.8394 |
| 18 | W | 0.7500 | 0.9152 | 0.1606 |
| 19 | W | 0.7500 | 0.6256 | 0.0018 |
| 20 | W | 0.7500 | 0.3378 | 0.8513 |
| 21 | W | 0.2500 | 0.6622 | 0.1487 |
| 22 | W | 0.2500 | 0.3744 | 0.9982 |
| 23 | W | 0.2500 | 0.5849 | 0.8394 |
| 24 | W | 0.7500 | 0.4151 | 0.1606 |

It was repeated 3×3×1 times, which gives 216 atoms and a box 13.3 Å wide at its narrowest. The time step was 3 fs, set by the lightest atom.

## Heating until it flows

Three independent runs began at 100 K and were heated at 20 K/ps at zero pressure, with the cell free to change size and shape. The first run's table has every element. Each row is a mean over 2 ps. An element's order is the projection of its 20 strongest Bragg amplitudes on those of the crystal at rest, Re Σ F(hkl) F₀(hkl)* / Σ |F₀(hkl)|². Vibration lowers it gently, and melting takes it to 0. Its move is the mean squared shift, in Å², of its atoms' mean positions since two rows before. The order counts as lost from where its mean over the atoms stays under 0.25, which sliding layers or turning groups can bring about too. The box flows from where every element's move stays over 1.5 Å².

| T (K) | Enthalpy (meV/atom) | V (Å³/atom) | Ga order | Lu order | W order | Mean order | Ga move | Lu move | W move |
| --- | --- | --- | --- | --- | --- | --- | --- | --- | --- |
| 120 | 0.0 | 17.309 | 0.99 | 0.99 | 1.00 | 0.99 | 0.00 | 0.00 | 0.00 |
| 160 | 9.1 | 17.310 | 0.99 | 0.99 | 0.99 | 0.99 | 0.00 | 0.00 | 0.00 |
| 199 | 20.5 | 17.317 | 0.99 | 0.99 | 0.99 | 0.99 | 0.00 | 0.00 | 0.00 |
| 239 | 30.8 | 17.342 | 0.99 | 0.99 | 0.99 | 0.99 | 0.00 | 0.00 | 0.00 |
| 279 | 39.6 | 17.381 | 0.99 | 0.99 | 0.99 | 0.99 | 0.00 | 0.00 | 0.00 |
| 319 | 51.3 | 17.370 | 0.98 | 0.99 | 0.99 | 0.99 | 0.00 | 0.00 | 0.00 |
| 358 | 63.0 | 17.376 | 0.98 | 0.98 | 0.99 | 0.98 | 0.00 | 0.00 | 0.00 |
| 398 | 69.4 | 17.397 | 0.98 | 0.98 | 0.99 | 0.98 | 0.00 | 0.00 | 0.00 |
| 438 | 88.1 | 17.418 | 0.98 | 0.98 | 0.98 | 0.98 | 0.00 | 0.00 | 0.00 |
| 478 | 101.5 | 17.489 | 0.98 | 0.98 | 0.98 | 0.98 | 0.00 | 0.00 | 0.00 |
| 518 | 102.8 | 17.437 | 0.98 | 0.98 | 0.98 | 0.98 | 0.00 | 0.00 | 0.00 |
| 557 | 118.1 | 17.506 | 0.98 | 0.98 | 0.98 | 0.98 | 0.00 | 0.00 | 0.00 |
| 597 | 122.5 | 17.517 | 0.97 | 0.97 | 0.98 | 0.98 | 0.00 | 0.00 | 0.00 |
| 637 | 134.6 | 17.517 | 0.97 | 0.97 | 0.98 | 0.97 | 0.00 | 0.00 | 0.00 |
| 677 | 145.2 | 17.530 | 0.96 | 0.97 | 0.98 | 0.97 | 0.00 | 0.00 | 0.00 |
| 716 | 162.4 | 17.566 | 0.96 | 0.97 | 0.97 | 0.97 | 0.00 | 0.00 | 0.00 |
| 756 | 170.2 | 17.546 | 0.96 | 0.97 | 0.97 | 0.97 | 0.00 | 0.00 | 0.00 |
| 796 | 185.6 | 17.619 | 0.96 | 0.96 | 0.97 | 0.96 | 0.00 | 0.00 | 0.00 |
| 836 | 187.1 | 17.604 | 0.96 | 0.96 | 0.97 | 0.96 | 0.00 | 0.00 | 0.00 |
| 876 | 198.7 | 17.605 | 0.96 | 0.96 | 0.97 | 0.96 | 0.01 | 0.00 | 0.00 |
| 915 | 211.5 | 17.603 | 0.95 | 0.96 | 0.97 | 0.96 | 0.00 | 0.00 | 0.00 |
| 955 | 235.9 | 17.651 | 0.94 | 0.96 | 0.96 | 0.95 | 0.02 | 0.00 | 0.00 |
| 995 | 241.9 | 17.628 | 0.95 | 0.95 | 0.96 | 0.95 | 0.05 | 0.00 | 0.00 |
| 1035 | 247.0 | 17.730 | 0.94 | 0.95 | 0.96 | 0.95 | 0.00 | 0.00 | 0.00 |
| 1074 | 250.7 | 17.737 | 0.94 | 0.95 | 0.96 | 0.95 | 0.01 | 0.00 | 0.00 |
| 1114 | 269.3 | 17.757 | 0.93 | 0.95 | 0.96 | 0.95 | 0.00 | 0.00 | 0.00 |
| 1154 | 276.3 | 17.768 | 0.94 | 0.95 | 0.96 | 0.95 | 0.07 | 0.00 | 0.00 |
| 1194 | 281.9 | 17.784 | 0.93 | 0.95 | 0.95 | 0.95 | 0.01 | 0.00 | 0.00 |
| 1234 | 319.1 | 17.814 | 0.93 | 0.95 | 0.95 | 0.94 | 0.02 | 0.00 | 0.00 |
| 1273 | 324.1 | 17.867 | 0.93 | 0.95 | 0.95 | 0.94 | 0.01 | 0.00 | 0.00 |
| 1313 | 312.8 | 17.865 | 0.93 | 0.94 | 0.95 | 0.94 | 0.00 | 0.00 | 0.00 |
| 1353 | 320.1 | 17.835 | 0.93 | 0.94 | 0.94 | 0.94 | 0.00 | 0.00 | 0.00 |
| 1393 | 342.9 | 17.825 | 0.92 | 0.94 | 0.94 | 0.93 | 0.01 | 0.00 | 0.00 |
| 1433 | 360.0 | 17.868 | 0.92 | 0.93 | 0.94 | 0.93 | 0.00 | 0.00 | 0.00 |
| 1472 | 373.1 | 17.926 | 0.91 | 0.93 | 0.94 | 0.92 | 0.01 | 0.00 | 0.00 |
| 1512 | 384.5 | 17.911 | 0.90 | 0.92 | 0.94 | 0.92 | 0.01 | 0.00 | 0.00 |
| 1552 | 392.4 | 17.986 | 0.90 | 0.92 | 0.94 | 0.92 | 0.00 | 0.00 | 0.00 |
| 1592 | 419.1 | 18.024 | 0.90 | 0.92 | 0.93 | 0.92 | 0.01 | 0.00 | 0.00 |
| 1631 | 418.2 | 18.036 | 0.89 | 0.92 | 0.93 | 0.92 | 0.00 | 0.00 | 0.00 |
| 1671 | 434.8 | 18.028 | 0.89 | 0.91 | 0.93 | 0.91 | 0.01 | 0.00 | 0.00 |
| 1711 | 442.9 | 17.979 | 0.89 | 0.91 | 0.93 | 0.91 | 0.00 | 0.00 | 0.00 |
| 1751 | 449.1 | 18.061 | 0.89 | 0.91 | 0.92 | 0.91 | 0.01 | 0.00 | 0.00 |
| 1791 | 463.0 | 18.121 | 0.88 | 0.91 | 0.92 | 0.90 | 0.01 | 0.00 | 0.00 |
| 1830 | 499.6 | 18.192 | 0.87 | 0.90 | 0.92 | 0.90 | 0.01 | 0.00 | 0.00 |
| 1870 | 483.5 | 18.195 | 0.88 | 0.90 | 0.91 | 0.90 | 0.01 | 0.00 | 0.00 |
| 1910 | 497.1 | 18.188 | 0.88 | 0.91 | 0.91 | 0.90 | 0.01 | 0.01 | 0.00 |
| 1950 | 484.9 | 18.180 | 0.88 | 0.91 | 0.92 | 0.90 | 0.01 | 0.00 | 0.00 |
| 1989 | 494.1 | 18.185 | 0.87 | 0.91 | 0.91 | 0.90 | 0.01 | 0.00 | 0.00 |
| 2029 | 533.0 | 18.237 | 0.86 | 0.89 | 0.91 | 0.89 | 0.01 | 0.00 | 0.00 |
| 2069 | 539.7 | 18.262 | 0.86 | 0.88 | 0.91 | 0.89 | 0.01 | 0.00 | 0.00 |
| 2109 | 539.3 | 18.227 | 0.85 | 0.89 | 0.91 | 0.88 | 0.01 | 0.01 | 0.00 |
| 2149 | 578.9 | 18.385 | 0.84 | 0.88 | 0.89 | 0.87 | 0.01 | 0.01 | 0.00 |
| 2188 | 597.7 | 18.365 | 0.84 | 0.87 | 0.89 | 0.87 | 0.01 | 0.01 | 0.00 |
| 2228 | 585.7 | 18.426 | 0.86 | 0.87 | 0.89 | 0.87 | 0.01 | 0.01 | 0.00 |
| 2268 | 636.5 | 18.324 | 0.84 | 0.87 | 0.88 | 0.87 | 0.01 | 0.01 | 0.00 |
| 2308 | 617.0 | 18.436 | 0.82 | 0.87 | 0.90 | 0.87 | 0.02 | 0.01 | 0.00 |
| 2347 | 647.0 | 18.555 | 0.82 | 0.86 | 0.88 | 0.86 | 0.02 | 0.01 | 0.00 |
| 2387 | 644.4 | 18.474 | 0.81 | 0.88 | 0.88 | 0.86 | 0.02 | 0.01 | 0.00 |
| 2427 | 646.9 | 18.489 | 0.82 | 0.88 | 0.88 | 0.86 | 0.02 | 0.01 | 0.00 |
| 2467 | 680.1 | 18.557 | 0.82 | 0.87 | 0.87 | 0.85 | 0.01 | 0.01 | 0.00 |
| 2507 | 663.5 | 18.507 | 0.82 | 0.86 | 0.88 | 0.85 | 0.01 | 0.01 | 0.00 |
| 2546 | 694.4 | 18.520 | 0.81 | 0.86 | 0.86 | 0.84 | 0.02 | 0.01 | 0.00 |
| 2586 | 693.2 | 18.733 | 0.78 | 0.84 | 0.86 | 0.83 | 0.02 | 0.01 | 0.00 |
| 2626 | 740.5 | 18.794 | 0.76 | 0.84 | 0.86 | 0.82 | 0.02 | 0.02 | 0.00 |
| 2666 | 728.3 | 18.726 | 0.78 | 0.84 | 0.87 | 0.83 | 0.03 | 0.01 | 0.00 |
| 2705 | 756.3 | 18.846 | 0.73 | 0.81 | 0.86 | 0.81 | 0.18 | 0.02 | 0.00 |
| 2745 | 814.9 | 19.041 | 0.74 | 0.79 | 0.84 | 0.80 | 0.61 | 0.03 | 0.00 |
| 2785 | 845.1 | 19.074 | 0.72 | 0.79 | 0.79 | 0.77 | 0.16 | 0.03 | 0.01 |
| 2825 | 824.3 | 19.020 | 0.72 | 0.81 | 0.82 | 0.78 | 0.04 | 0.02 | 0.01 |
| 2865 | 834.3 | 19.137 | 0.74 | 0.79 | 0.81 | 0.79 | 0.04 | 0.03 | 0.01 |
| 2904 | 886.9 | 19.346 | 0.68 | 0.76 | 0.75 | 0.73 | 0.08 | 0.03 | 0.01 |
| 2944 | 952.8 | 19.832 | 0.51 | 0.63 | 0.65 | 0.60 | 1.54 | 0.50 | 0.11 |
| 2984 | 1056.0 | 20.218 | 0.38 | 0.51 | 0.49 | 0.45 | 8.86 | 1.53 | 0.33 |
| 3024 | 1097.3 | 20.386 | 0.26 | 0.36 | 0.37 | 0.33 | 12.06 | 3.09 | 0.96 |
| 3064 | 1236.4 | 21.135 | 0.04 | 0.07 | 0.12 | 0.09 | 12.60 | 7.61 | 2.84 |
| 3103 | 1225.4 | 20.937 | 0.02 | 0.04 | 0.02 | 0.02 | 14.90 | 7.76 | 4.03 |
| 3143 | 1281.7 | 21.245 | 0.00 | 0.01 | 0.03 | 0.02 | 18.18 | 9.59 | 4.59 |
| 3183 | 1246.0 | 20.870 | 0.03 | 0.04 | 0.04 | 0.04 | 27.14 | 13.25 | 5.38 |
| 3223 | 1264.8 | 20.854 | 0.02 | 0.01 | 0.05 | 0.03 | 24.48 | 11.13 | 5.34 |

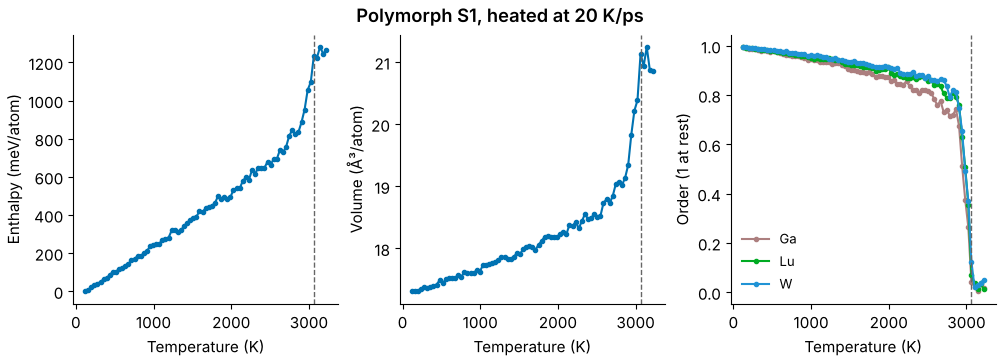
The enthalpy (from the first point), volume and each element's order as polymorph S1 is heated at 20 K/ps in the learned potential. The dashed line, at 3064 K, is where the order's mean over the atoms falls under 0.25 for good.

Heated at 20 K/ps, the crystal lost its order at about 3064 K and flowed from there. A perfect crystal with no surface superheats at this rate, so it would melt below where it flowed.

Another run, with the order's mean over the atoms, and the least move among the elements:

| T (K) | Enthalpy (meV/atom) | V (Å³/atom) | Mean order | Move |
| --- | --- | --- | --- | --- |
| 120 | 0.0 | 17.305 | 1.00 | 0.00 |
| 160 | 9.0 | 17.319 | 0.99 | 0.00 |
| 199 | 20.0 | 17.320 | 0.99 | 0.00 |
| 239 | 32.1 | 17.336 | 0.99 | 0.00 |
| 279 | 39.2 | 17.350 | 0.99 | 0.00 |
| 319 | 52.7 | 17.376 | 0.99 | 0.00 |
| 358 | 63.7 | 17.395 | 0.98 | 0.00 |
| 398 | 72.0 | 17.415 | 0.98 | 0.00 |
| 438 | 83.1 | 17.405 | 0.98 | 0.00 |
| 478 | 93.9 | 17.473 | 0.98 | 0.00 |
| 518 | 103.4 | 17.473 | 0.98 | 0.00 |
| 557 | 115.5 | 17.479 | 0.98 | 0.00 |
| 597 | 121.8 | 17.510 | 0.97 | 0.00 |
| 637 | 133.1 | 17.552 | 0.97 | 0.00 |
| 677 | 150.9 | 17.542 | 0.97 | 0.00 |
| 716 | 157.9 | 17.572 | 0.97 | 0.00 |
| 756 | 164.3 | 17.535 | 0.97 | 0.00 |
| 796 | 176.5 | 17.571 | 0.96 | 0.00 |
| 836 | 194.2 | 17.618 | 0.96 | 0.00 |
| 876 | 216.0 | 17.644 | 0.96 | 0.00 |
| 915 | 217.1 | 17.630 | 0.96 | 0.00 |
| 955 | 232.0 | 17.686 | 0.95 | 0.00 |
| 995 | 239.3 | 17.664 | 0.95 | 0.00 |
| 1035 | 244.0 | 17.686 | 0.95 | 0.00 |
| 1074 | 265.7 | 17.729 | 0.95 | 0.00 |
| 1114 | 261.8 | 17.728 | 0.95 | 0.00 |
| 1154 | 268.4 | 17.745 | 0.94 | 0.00 |
| 1194 | 304.2 | 17.768 | 0.94 | 0.00 |
| 1234 | 313.7 | 17.752 | 0.94 | 0.00 |
| 1273 | 322.4 | 17.821 | 0.94 | 0.00 |
| 1313 | 313.0 | 17.770 | 0.94 | 0.00 |
| 1353 | 331.5 | 17.826 | 0.94 | 0.00 |
| 1393 | 346.4 | 17.859 | 0.93 | 0.00 |
| 1433 | 359.6 | 17.812 | 0.93 | 0.00 |
| 1472 | 373.7 | 17.871 | 0.93 | 0.00 |
| 1512 | 355.1 | 17.869 | 0.93 | 0.00 |
| 1552 | 393.5 | 17.921 | 0.93 | 0.00 |
| 1592 | 407.4 | 18.006 | 0.92 | 0.00 |
| 1631 | 416.8 | 17.950 | 0.92 | 0.00 |
| 1671 | 425.9 | 18.013 | 0.91 | 0.00 |
| 1711 | 441.7 | 18.075 | 0.91 | 0.00 |
| 1751 | 450.9 | 18.113 | 0.91 | 0.00 |
| 1791 | 467.8 | 18.119 | 0.91 | 0.00 |
| 1830 | 472.7 | 18.123 | 0.91 | 0.00 |
| 1870 | 485.5 | 18.250 | 0.90 | 0.00 |
| 1910 | 515.6 | 18.284 | 0.89 | 0.00 |
| 1950 | 526.9 | 18.231 | 0.89 | 0.00 |
| 1989 | 524.7 | 18.323 | 0.89 | 0.00 |
| 2029 | 518.2 | 18.250 | 0.89 | 0.00 |
| 2069 | 552.4 | 18.308 | 0.89 | 0.00 |
| 2109 | 577.3 | 18.348 | 0.87 | 0.00 |
| 2149 | 595.6 | 18.418 | 0.88 | 0.00 |
| 2188 | 585.5 | 18.420 | 0.88 | 0.00 |
| 2228 | 586.2 | 18.449 | 0.87 | 0.00 |
| 2268 | 617.5 | 18.488 | 0.87 | 0.00 |
| 2308 | 622.3 | 18.460 | 0.87 | 0.00 |
| 2347 | 620.9 | 18.477 | 0.86 | 0.00 |
| 2387 | 678.1 | 18.688 | 0.84 | 0.00 |
| 2427 | 660.0 | 18.647 | 0.84 | 0.00 |
| 2467 | 712.1 | 18.742 | 0.83 | 0.00 |
| 2507 | 705.8 | 18.711 | 0.84 | 0.00 |
| 2546 | 715.8 | 18.601 | 0.84 | 0.00 |
| 2586 | 717.7 | 18.701 | 0.82 | 0.00 |
| 2626 | 797.4 | 18.858 | 0.81 | 0.01 |
| 2666 | 755.2 | 18.778 | 0.82 | 0.00 |
| 2705 | 790.3 | 18.990 | 0.79 | 0.01 |
| 2745 | 807.4 | 18.968 | 0.79 | 0.01 |
| 2785 | 819.3 | 18.990 | 0.80 | 0.01 |
| 2825 | 781.9 | 18.775 | 0.81 | 0.01 |
| 2865 | 871.7 | 19.399 | 0.72 | 0.02 |
| 2904 | 952.4 | 19.599 | 0.57 | 0.21 |
| 2944 | 1028.6 | 20.259 | 0.44 | 0.19 |
| 2984 | 1089.9 | 20.423 | 0.30 | 0.27 |
| 3024 | 1157.9 | 20.825 | 0.22 | 0.80 |
| 3064 | 1209.8 | 20.951 | 0.07 | 2.37 |
| 3103 | 1210.9 | 20.896 | 0.03 | 4.41 |
| 3143 | 1236.3 | 21.304 | 0.02 | 6.23 |
| 3183 | 1276.6 | 21.145 | 0.02 | 6.35 |
| 3223 | 1273.0 | 21.160 | 0.02 | 5.50 |

Another run, with the order's mean over the atoms, and the least move among the elements:

| T (K) | Enthalpy (meV/atom) | V (Å³/atom) | Mean order | Move |
| --- | --- | --- | --- | --- |
| 120 | 0.0 | 17.291 | 1.00 | 0.00 |
| 160 | 10.3 | 17.320 | 0.99 | 0.00 |
| 199 | 22.4 | 17.325 | 0.99 | 0.00 |
| 239 | 31.3 | 17.340 | 0.99 | 0.00 |
| 279 | 39.9 | 17.342 | 0.99 | 0.00 |
| 319 | 50.4 | 17.363 | 0.99 | 0.00 |
| 358 | 61.2 | 17.392 | 0.99 | 0.00 |
| 398 | 76.3 | 17.395 | 0.98 | 0.00 |
| 438 | 85.7 | 17.413 | 0.98 | 0.00 |
| 478 | 95.0 | 17.441 | 0.98 | 0.00 |
| 518 | 105.9 | 17.409 | 0.98 | 0.00 |
| 557 | 117.2 | 17.487 | 0.97 | 0.00 |
| 597 | 128.4 | 17.516 | 0.97 | 0.00 |
| 637 | 137.5 | 17.486 | 0.97 | 0.00 |
| 677 | 146.3 | 17.547 | 0.97 | 0.00 |
| 716 | 159.2 | 17.543 | 0.97 | 0.00 |
| 756 | 168.5 | 17.576 | 0.97 | 0.00 |
| 796 | 186.1 | 17.575 | 0.97 | 0.00 |
| 836 | 199.0 | 17.638 | 0.96 | 0.00 |
| 876 | 215.6 | 17.720 | 0.96 | 0.00 |
| 915 | 220.3 | 17.633 | 0.96 | 0.00 |
| 955 | 225.1 | 17.643 | 0.96 | 0.00 |
| 995 | 247.0 | 17.643 | 0.95 | 0.00 |
| 1035 | 239.6 | 17.660 | 0.95 | 0.00 |
| 1074 | 257.6 | 17.704 | 0.95 | 0.00 |
| 1114 | 275.6 | 17.767 | 0.95 | 0.00 |
| 1154 | 291.4 | 17.745 | 0.95 | 0.00 |
| 1194 | 293.6 | 17.817 | 0.94 | 0.00 |
| 1234 | 313.1 | 17.794 | 0.94 | 0.00 |
| 1273 | 317.6 | 17.845 | 0.94 | 0.00 |
| 1313 | 330.7 | 17.875 | 0.93 | 0.00 |
| 1353 | 337.0 | 17.855 | 0.94 | 0.00 |
| 1393 | 355.4 | 17.888 | 0.93 | 0.00 |
| 1433 | 351.2 | 17.926 | 0.94 | 0.00 |
| 1472 | 375.4 | 17.970 | 0.93 | 0.00 |
| 1512 | 386.4 | 17.902 | 0.93 | 0.00 |
| 1552 | 377.6 | 17.878 | 0.93 | 0.00 |
| 1592 | 390.9 | 17.986 | 0.92 | 0.00 |
| 1631 | 413.7 | 18.008 | 0.92 | 0.00 |
| 1671 | 447.9 | 18.023 | 0.91 | 0.00 |
| 1711 | 439.5 | 18.080 | 0.91 | 0.00 |
| 1751 | 447.5 | 18.072 | 0.91 | 0.00 |
| 1791 | 453.0 | 18.100 | 0.91 | 0.00 |
| 1830 | 485.6 | 18.134 | 0.90 | 0.00 |
| 1870 | 502.0 | 18.220 | 0.90 | 0.00 |
| 1910 | 492.2 | 18.067 | 0.90 | 0.00 |
| 1950 | 517.8 | 18.218 | 0.89 | 0.00 |
| 1989 | 532.7 | 18.247 | 0.88 | 0.00 |
| 2029 | 538.7 | 18.232 | 0.89 | 0.00 |
| 2069 | 547.0 | 18.332 | 0.88 | 0.00 |
| 2109 | 573.9 | 18.340 | 0.87 | 0.00 |
| 2149 | 576.4 | 18.326 | 0.87 | 0.00 |
| 2188 | 594.8 | 18.473 | 0.86 | 0.00 |
| 2228 | 622.1 | 18.419 | 0.86 | 0.00 |
| 2268 | 607.1 | 18.324 | 0.88 | 0.00 |
| 2308 | 626.2 | 18.422 | 0.86 | 0.00 |
| 2347 | 645.4 | 18.469 | 0.86 | 0.00 |
| 2387 | 666.7 | 18.622 | 0.83 | 0.00 |
| 2427 | 668.6 | 18.567 | 0.84 | 0.00 |
| 2467 | 691.3 | 18.687 | 0.85 | 0.00 |
| 2507 | 733.5 | 18.771 | 0.81 | 0.00 |
| 2546 | 768.3 | 18.927 | 0.81 | 0.00 |
| 2586 | 761.6 | 18.919 | 0.81 | 0.01 |
| 2626 | 733.4 | 18.789 | 0.82 | 0.00 |
| 2666 | 802.1 | 18.914 | 0.79 | 0.01 |
| 2705 | 765.4 | 18.971 | 0.81 | 0.00 |
| 2745 | 813.5 | 19.163 | 0.76 | 0.01 |
| 2785 | 815.8 | 19.007 | 0.78 | 0.00 |
| 2825 | 849.2 | 19.097 | 0.77 | 0.01 |
| 2865 | 850.2 | 19.130 | 0.76 | 0.01 |
| 2904 | 868.4 | 19.239 | 0.76 | 0.01 |
| 2944 | 850.0 | 18.964 | 0.78 | 0.01 |
| 2984 | 865.3 | 19.144 | 0.75 | 0.02 |
| 3024 | 923.2 | 19.492 | 0.69 | 0.02 |
| 3064 | 1023.4 | 19.796 | 0.58 | 0.07 |
| 3103 | 1151.6 | 20.556 | 0.32 | 0.60 |
| 3143 | 1234.2 | 20.897 | 0.06 | 4.60 |
| 3183 | 1243.8 | 21.001 | 0.03 | 6.29 |
| 3223 | 1292.1 | 21.048 | 0.02 | 4.65 |
| 3262 | 1314.0 | 20.926 | 0.03 | 7.07 |
| 3302 | 1318.5 | 21.073 | 0.01 | 5.81 |

Read in the same way, the runs give:

| Run | Order lost (K) | Flows (K) |
| --- | --- | --- |
| 1 | 3064 | 3064 |
| 2 | 3024 | 3064 |
| 3 | 3143 | 3143 |

Over 3 independent heating runs the order was lost at 3077 ± 35 K. That error is the runs' scatter, and leaves out the potential's own. It is the standard error of the mean, or half the step between rows if that is larger.

## The crystal beside its own melt

A second copy of the box was melted, and cooled to 2150 K. That melt and the crystal were each followed there for 8 ps at zero pressure. The enthalpy is from the crystal at rest. Errors are from five blocks, and are doubled, since blocks so short are correlated.

|  | Enthalpy (meV/atom) | V (Å³/atom) |
| --- | --- | --- |
| Crystal | 613.5 ± 14.7 | 18.376 ± 0.062 |
| Melt | 941.9 ± 9.5 | 19.645 ± 0.056 |

So the heat of melting at that temperature is 941.9 − 613.5 = 328 ± 18 meV per atom, and the volume changes by 19.645/18.376 − 1 = 7%. A melt that is thick at that temperature may not have had time to settle, which those errors leave out.

A surface takes away the barrier to melting, so such a melt was stacked on a slab of the crystal 27.0 Å thick, cut across the a axis where that leaves the least dipole. That gave 648 atoms, 42.5 Å long, with two interfaces of 294 Å². Copies settled for 4 ps at each temperature and then ran for 40 ps at zero pressure. Melting takes up heat and freezing gives it out, so the enthalpy shows which side grows. The table has it in meV per atom, from the mean of each run's first three values.

| Time (ps) | 1720 K | 1930 K | 2140 K | 2360 K | 2570 K | 2790 K |
| --- | --- | --- | --- | --- | --- | --- |
| 1 | -3.5 | -3.9 | -3.3 | -0.5 | -24.9 | -35.8 |
| 3 | 4.8 | 3.5 | 9.4 | -8.5 | 5.0 | 4.5 |
| 5 | -1.2 | 0.4 | -6.1 | 9.0 | 19.9 | 31.2 |
| 7 | -20.9 | 9.5 | 5.3 | -12.7 | 27.1 | 65.2 |
| 9 | -13.7 | 0.4 | 12.4 | 6.5 | 20.2 | 107.1 |
| 11 | -23.7 | -1.8 | 3.7 | 13.7 | 43.9 | 98.4 |
| 13 | -17.7 | 1.1 | 12.8 | -17.7 | 47.4 | 73.9 |
| 15 | -9.8 | -14.1 | 0.7 | -9.0 | 66.4 | 68.4 |
| 17 | -8.3 | -9.9 | -1.4 | -4.9 | 73.3 | 76.0 |
| 19 | -19.2 | -13.5 | -22.2 | -1.8 | 92.5 | 66.3 |
| 21 | -19.0 | -4.5 | -10.4 | -6.8 | 70.8 | 89.7 |
| 23 | -27.0 | -12.5 | -23.8 | -0.4 | 58.2 | 99.6 |
| 25 | -21.4 | -11.0 | -15.6 | 14.2 | 78.4 | 79.4 |
| 27 | -15.1 | -7.9 | -17.7 | 19.9 | 70.4 | 92.4 |
| 29 | -21.2 | -9.7 | -4.2 | 7.6 | 87.0 | 70.1 |
| 31 | -25.7 | 14.7 | -1.8 | 35.2 | 83.2 | 67.6 |
| 33 | -20.5 | 0.2 | 7.7 | 38.2 | 76.6 | 57.6 |
| 35 | -27.9 | -12.2 | 3.6 | 25.3 | 90.0 | 68.0 |
| 37 | -33.0 | -21.0 | -7.4 | 33.7 | 74.4 | 67.4 |
| 39 | -21.6 | -12.2 | -9.0 | 28.2 | 75.2 | 80.6 |

The mean of the last three values, over the heat of melting of 328 meV per atom, is the run's rise, which is about the share of the box that melted between those times. It misses what melted sooner, so it can be small in a hot run whose slab has gone. Its error is from the scatter between successive values, taken 1.6 times since they are correlated. The table also gives the share of each element's atoms in the slab that ended within 1.5 Å of where they began, and the share of the melt's atoms within 0.7 Å of the crystal's lattice, carried on beyond its faces, at the start and at the end. A run melts if its rise is over 6% and over twice its error. If instead no element kept 30% of its places, its slab counts as gone, by melting while it settled, provided that a colder run melted. Otherwise it has only left its places, as sliding would do too. It grows if half the melt ends on the lattice, or if the enthalpy fell by 6% and the share on the lattice rose by 10 points, since a cold melt also gives out heat by relaxing.

| T (K) | Rise (%) | Ga kept (%) | Lu kept (%) | W kept (%) | Melt on the lattice (%) | Verdict |
| --- | --- | --- | --- | --- | --- | --- |
| 1720 | -8 ± 2 | 94 | 100 | 100 | 25 to 37 | grows |
| 1930 | -5 ± 3 | 62 | 99 | 100 | 23 to 39 | steady |
| 2140 | -1 ± 3 | 73 | 96 | 100 | 25 to 35 | steady |
| 2360 | 9 ± 4 | 30 | 65 | 90 | 18 to 20 | melts |
| 2570 | 24 ± 4 | 2 | 4 | 5 | 11 to 6 | melts |
| 2790 | 22 ± 6 | 2 | 0 | 3 | 10 to 4 | melts |

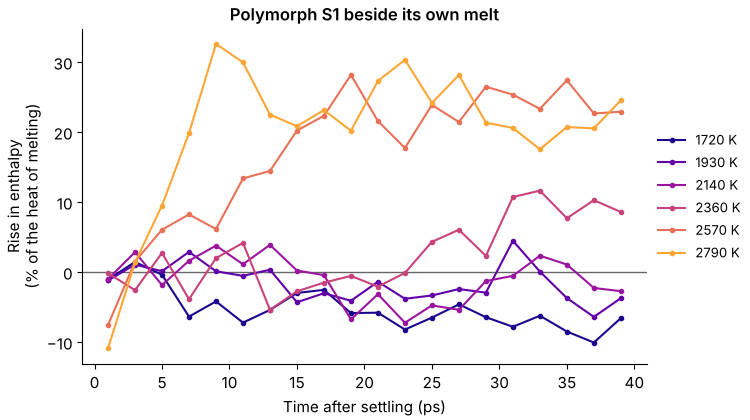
The enthalpy of a box of polymorph S1 and its melt against time, at 6 temperatures, from each run's start and as a share of the heat of melting. A rising line is melting, and a falling one is growth or a relaxing melt. A level line is a slab that neither melts nor grows, or one that has already gone.

Beside its own melt it grew at 1720 K and melted from 2360 K, so the potential's melting point lies between the two. A complex crystal grows far more slowly than it melts, and a slab this thin can melt a little below the bulk. This is melting to a liquid of the same composition, and a real sample may first split into other compounds, which takes longer than any of these runs.

## Runs at fixed temperatures

Independent runs began from the crystal at rest. Each settled for 10 ps and was measured for 20 ps at zero pressure, and then ran for 20 ps in its mean cell with a weak thermostat, so that the vibrations are undisturbed. The temperatures were chosen from the runs above. The enthalpy is measured from the crystal at rest, and errors are from five blocks.

| T set (K) | T found (K) | Enthalpy (meV/atom) | V (Å³/atom) | a (Å) | b (Å) | c (Å) | α (°) | β (°) | γ (°) |
| --- | --- | --- | --- | --- | --- | --- | --- | --- | --- |
| 300 | 300 | 78.4 ± 1.0 | 17.380 ± 0.001 | 4.427 ± 0.001 | 6.588 ± 0.002 | 14.400 ± 0.004 | 96.66 ± 0.04 | 90.00 ± 0.02 | 89.98 ± 0.02 |
| 775 | 766 | 203.2 ± 1.4 | 17.579 ± 0.006 | 4.438 ± 0.002 | 6.614 ± 0.003 | 14.466 ± 0.006 | 96.49 ± 0.03 | 89.97 ± 0.03 | 90.00 ± 0.02 |
| 1250 | 1232 | 333.7 ± 4.5 | 17.801 ± 0.008 | 4.453 ± 0.004 | 6.640 ± 0.004 | 14.542 ± 0.005 | 96.51 ± 0.08 | 89.94 ± 0.04 | 90.04 ± 0.04 |
| 1700 | 1704 | 471.2 ± 6.4 | 18.071 ± 0.014 | 4.476 ± 0.003 | 6.661 ± 0.011 | 14.644 ± 0.013 | 96.59 ± 0.12 | 90.01 ± 0.17 | 90.04 ± 0.08 |
| 2175 | 2189 | 622.5 ± 9.2 | 18.404 ± 0.024 | 4.485 ± 0.008 | 6.744 ± 0.020 | 14.706 ± 0.028 | 96.62 ± 0.11 | 89.89 ± 0.15 | 89.84 ± 0.04 |

A run that is still changing shows a drift. These are successive tenths of each measured stretch, as the enthalpy in meV per atom and V in Å³ per atom.

| Tenth | 300 K | 775 K | 1250 K | 1700 K | 2175 K |
| --- | --- | --- | --- | --- | --- |
| 1 | 77.8, 17.391 | 201.1, 17.554 | 328.4, 17.821 | 473.5, 18.135 | 642.8, 18.435 |
| 2 | 80.5, 17.375 | 201.2, 17.570 | 329.9, 17.832 | 472.3, 18.050 | 651.0, 18.451 |
| 3 | 80.1, 17.370 | 202.7, 17.579 | 345.4, 17.831 | 486.6, 18.078 | 635.8, 18.550 |
| 4 | 77.0, 17.390 | 204.6, 17.603 | 348.5, 17.788 | 490.1, 18.141 | 634.1, 18.409 |
| 5 | 73.8, 17.392 | 208.4, 17.614 | 346.9, 17.794 | 476.2, 18.044 | 634.1, 18.422 |
| 6 | 75.2, 17.373 | 202.2, 17.572 | 335.9, 17.785 | 439.7, 18.039 | 603.6, 18.302 |
| 7 | 79.5, 17.387 | 196.5, 17.578 | 326.7, 17.795 | 474.5, 18.075 | 576.5, 18.336 |
| 8 | 79.6, 17.374 | 201.2, 17.586 | 328.1, 17.792 | 487.8, 18.074 | 608.4, 18.389 |
| 9 | 80.3, 17.365 | 215.4, 17.576 | 324.7, 17.772 | 444.4, 18.030 | 619.8, 18.373 |
| 10 | 79.8, 17.388 | 198.5, 17.557 | 322.5, 17.797 | 466.9, 18.041 | 619.3, 18.368 |

Straight lines were put through the runs at 300, 775, 1250, 1700 and 2175 K. They take the two coldest runs, and further ones for as long as the framework stands, no element diffuses and the relaxed frame stays within 3 meV per atom of the coldest's (below). A line's slope is Σ (T − T̄) y / Σ (T − T̄)², where T is the temperature found and Σ (T − T̄)² = 2224221 K². With y = ln V, the volume's expansion is 67.013/2224221 = 30 ± 2 × 10⁻⁶/K. The same for a, b and c gives 7 ± 1, 11 ± 2 and 12 ± 1 × 10⁻⁶/K. With y the enthalpy in meV, the heat capacity is 639876/2224221 = 0.2877 meV/K per atom, or 3.34 ± 0.06 k. The errors are from the blocks' errors, or from the points' scatter about the line where that is larger. These are means over that range with classical nuclei, and a classical harmonic crystal has exactly 3 k.

## Whether it survives

The last frame of each run was relaxed at 0 K, cell and all. A crystal that only vibrated returns to its starting energy, one that gathered defects ends above it, and an end below it is a lower structure or distortion that this box can hold. The framework counts as standing if the order's mean over the atoms is over 0.2 and some element's is over 0.3.

| T (K) | Ga order | Lu order | W order | Mean order | Relaxed energy (meV/atom) | Relaxed V (Å³/atom) | Atoms off their sites |
| --- | --- | --- | --- | --- | --- | --- | --- |
| 300 | 0.99 | 0.99 | 0.99 | 0.99 | 0.0 | 17.256 | 0 |
| 775 | 0.96 | 0.97 | 0.97 | 0.97 | 0.0 | 17.255 | 0 |
| 1250 | 0.94 | 0.95 | 0.95 | 0.94 | 0.0 | 17.255 | 0 |
| 1700 | 0.90 | 0.91 | 0.93 | 0.92 | 0.0 | 17.255 | 0 |
| 2175 | 0.85 | 0.89 | 0.90 | 0.88 | 0.0 | 17.255 | 0 |

The framework stood for 50 ps at 300, 775, 1250, 1700 and 2175 K. Relaxed at 0 K, the last frame from 300, 775, 1250, 1700 and 2175 K returned to the starting structure. Ga changed place at 2175 K without travelling far, whether by hops, by groups that turn or by a part that slid.

## Thermal motion

The atoms' paths were followed over the last 40 ps of each run.

The mean squared displacement of Ga, in Å²:

| Time (ps) | 300 K | 775 K | 1250 K | 1700 K | 2175 K |
| --- | --- | --- | --- | --- | --- |
| 0.05 | 0.022 | 0.056 | 0.089 | 0.126 | 0.160 |
| 0.10 | 0.043 | 0.115 | 0.193 | 0.285 | 0.370 |
| 0.15 | 0.045 | 0.124 | 0.224 | 0.337 | 0.448 |
| 0.26 | 0.044 | 0.130 | 0.251 | 0.380 | 0.532 |
| 0.46 | 0.024 | 0.080 | 0.180 | 0.282 | 0.427 |
| 0.77 | 0.035 | 0.109 | 0.225 | 0.323 | 0.438 |
| 1.33 | 0.032 | 0.101 | 0.211 | 0.307 | 0.457 |
| 2.29 | 0.033 | 0.108 | 0.198 | 0.299 | 0.478 |
| 3.98 | 0.035 | 0.102 | 0.201 | 0.291 | 0.561 |
| 6.02 | 0.035 | 0.107 | 0.214 | 0.294 | 0.705 |
| 8.01 | 0.035 | 0.109 | 0.203 | 0.298 | 0.786 |
| 10.00 | 0.032 | 0.110 | 0.201 | 0.284 | 0.971 |
| 11.98 | 0.034 | 0.110 | 0.199 | 0.301 | 1.102 |
| 13.97 | 0.035 | 0.104 | 0.207 | 0.282 | 1.298 |
| 16.01 | 0.037 | 0.110 | 0.196 | 0.293 | 1.499 |
